# Valence photoemission: Zn4HI7, polymorph S24

The nominal charges in Zn4HI7 are Zn +2, H -1 and I -1.

An X-ray ejects a valence electron from close to a nucleus, where its orbital is much as in the free atom. So the spectrum is the density of filled states, with each element's s, p, d and f parts weighted by that atomic shell's cross-section: I(E) = Σ (σ/s) × D(E), with s the share that is explained below. The weights fall at different rates as the photons harden, so two photon energies tell the orbitals apart.

The states are from r²SCAN, at a cutoff of 500 eV, on the structure that r²SCAN+rVV10 relaxed, and are repeated in LAK, a meta-GGA of another design, for an error bar. Their energies are Kohn–Sham levels, which put localised bands at too small a binding energy. Spin–orbit splitting, satellites, lifetimes and the angle of emission are left out. Spectra are broadened to 0.6 eV at half height.

A cross-section is for a whole electron, while D(E) counts only the part of each state that lies inside the atoms' spheres. So each cross-section is divided by the share of the free atom's orbital that lies inside the same sphere. That is rough where the share is small, as for a cation's empty outer shells.

Nothing bound by more than 34 eV is shown.

Polymorph S24 has the space group C2/c and 24 atoms in its cell. Taken as metals: Zn.

For reference, ZnI2, H2 and Zn are relaxed in the same way and put through the same calculation. They made up the lowest mixture of competing phases at 0 K in the learned potential of the structure search. DFT may favour another mixture, so a sample that split could hold other phases, with other spectra.

The cross-sections are calculated for free atoms in their ground configurations, in the Hartree–Fock–Slater model, without relativity. For each electron of a shell l they are σ = (4π²αω/3)[l R(l − 1)² + (l + 1) R(l + 1)²]/(2l + 1), with R the radial dipole integral to the continuum. Each orbital is given the cross-section of the element's outermost shell of that kind. Where the filled s or p shell beneath is in the valence too, states within 6 eV of that deep band's peak are given the deep shell's cross-section instead. A d or f part with no such shell in the valence is mostly the neighbours' tails, and gets no weight.

| Shell | Level in the free atom (eV) | Barns per electron at 1.5 keV | Barns per electron at 6 keV | Radius set for the sphere (Å) | Share inside it |
| --- | --- | --- | --- | --- | --- |
| H 1s | -13.6 | 2.94 | 0.0263 | 0.6 | 0.396 |
| Zn 4s | -8.4 | 408 | 22.3 | 1.22 | 0.432 |
| Zn 4p | -3.8 | 107 | 2.31 | 1.22 | 0.129 |
| Zn 3d | -17.1 | 1080 | 5.15 | 1.22 | 0.985 |
| I 5s | -19.5 | 979 | 67.7 | 1.39 | 0.841 |
| I 5p | -10.0 | 768 | 36.1 | 1.39 | 0.669 |
| H 2p | -3.4 | 0.000827 | 0.00000186 | 0.6 | 0.00616 |

## Zn4HI7, polymorph S24

In r²SCAN, on a 4×4×2 mesh, the highest filled level is at 0.9211 eV. The settings and the last cycles are below, and then, as a sample of VASP's projections, those of the highest filled band at the first k-point. The atoms are 2 H, 8 Zn, 14 I, in that order.

```
ENCUT = 500
ISMEAR = 0
SIGMA = 0.03
METAGGA = R2SCAN
LORBIT = 1
RWIGS = 0.6 1.22 1.39

       N       E                     dE             d eps       ncg     rms          rms(c)
DAV:   9    -0.436351467522E+03    0.16471E-03   -0.85306E-04  5625   0.835E-01    0.824E-02
DAV:  10    -0.436351444331E+03    0.23192E-04   -0.92333E-05  5340   0.272E-01
   1 F= -.43635144E+03 E0= -.43635144E+03  d E =-.158491E-12

band    98 # energy    0.92111605 # occ.  2.00000000
ion      s     py     pz     px    dxy    dyz    dz2    dxz  x2-y2    tot
    1  0.003  0.000  0.000  0.000  0.000  0.000  0.000  0.000  0.000  0.003
    2  0.003  0.000  0.000  0.000  0.000  0.000  0.000  0.000  0.000  0.003
    3  0.000  0.000  0.000  0.000  0.000  0.002  0.000  0.001  0.000  0.004
    4  0.000  0.000  0.000  0.000  0.000  0.002  0.000  0.001  0.000  0.004
    5  0.000  0.000  0.000  0.001  0.000  0.002  0.001  0.004  0.000  0.007
    6  0.000  0.001  0.000  0.000  0.000  0.005  0.001  0.001  0.000  0.007
    7  0.000  0.000  0.000  0.001  0.000  0.002  0.001  0.004  0.000  0.007
    8  0.000  0.000  0.000  0.000  0.000  0.002  0.000  0.001  0.000  0.004
    9  0.000  0.001  0.000  0.000  0.000  0.005  0.001  0.001  0.000  0.007
   10  0.000  0.000  0.000  0.000  0.000  0.002  0.000  0.001  0.000  0.004
   11  0.000  0.004  0.000  0.031  0.000  0.000  0.000  0.000  0.000  0.035
   12  0.000  0.039  0.005  0.005  0.000  0.000  0.000  0.000  0.000  0.048
   13  0.000  0.021  0.000  0.036  0.000  0.000  0.000  0.000  0.000  0.057
   14  0.000  0.023  0.000  0.010  0.000  0.000  0.000  0.000  0.000  0.033
   15  0.000  0.023  0.000  0.018  0.000  0.000  0.000  0.000  0.000  0.041
   16  0.000  0.000  0.005  0.045  0.000  0.000  0.000  0.000  0.000  0.050
   17  0.000  0.023  0.000  0.010  0.000  0.000  0.000  0.000  0.000  0.033
   18  0.000  0.009  0.000  0.033  0.000  0.000  0.000  0.000  0.000  0.043
   19  0.000  0.004  0.000  0.031  0.000  0.000  0.000  0.000  0.000  0.035
   20  0.000  0.039  0.005  0.005  0.000  0.000  0.000  0.000  0.000  0.048
   21  0.000  0.023  0.000  0.018  0.000  0.000  0.000  0.000  0.000  0.041
   22  0.000  0.009  0.000  0.033  0.000  0.000  0.000  0.000  0.000  0.043
   23  0.000  0.021  0.000  0.036  0.000  0.000  0.000  0.000  0.000  0.057
   24  0.000  0.000  0.005  0.045  0.000  0.000  0.000  0.000  0.000  0.050
tot    0.008  0.239  0.020  0.359  0.002  0.020  0.003  0.014  0.000  0.666
```

In LAK, on a 4×4×2 mesh, the highest filled level is at 1.0965 eV. The settings and the last cycles are below, and then, as a sample of VASP's projections, those of the highest filled band at the first k-point. The atoms are 2 H, 8 Zn, 14 I, in that order.

```
ENCUT = 500
ISMEAR = 0
SIGMA = 0.03
METAGGA = LAK
LORBIT = 1
RWIGS = 0.6 1.22 1.39

       N       E                     dE             d eps       ncg     rms          rms(c)
DAV:   7     0.565887066755E+03   -0.50991E-04   -0.14666E-03  7290   0.679E-01    0.649E-02
DAV:   8     0.565887071606E+03    0.48508E-05   -0.12435E-04  5235   0.259E-01
   1 F= 0.56588707E+03 E0= 0.56588707E+03  d E =-.795456E-12

band    98 # energy    1.09654139 # occ.  2.00000000
ion      s     py     pz     px    dxy    dyz    dz2    dxz  x2-y2    tot
    1  0.003  0.000  0.000  0.000  0.000  0.000  0.000  0.000  0.000  0.003
    2  0.003  0.000  0.000  0.000  0.000  0.000  0.000  0.000  0.000  0.003
    3  0.000  0.000  0.000  0.000  0.000  0.002  0.000  0.001  0.000  0.004
    4  0.000  0.000  0.000  0.000  0.000  0.002  0.000  0.001  0.000  0.004
    5  0.000  0.000  0.000  0.001  0.000  0.002  0.001  0.004  0.000  0.008
    6  0.000  0.001  0.000  0.000  0.000  0.005  0.001  0.001  0.000  0.007
    7  0.000  0.000  0.000  0.001  0.000  0.002  0.001  0.004  0.000  0.008
    8  0.000  0.000  0.000  0.000  0.000  0.002  0.000  0.001  0.000  0.004
    9  0.000  0.001  0.000  0.000  0.000  0.005  0.001  0.001  0.000  0.007
   10  0.000  0.000  0.000  0.000  0.000  0.002  0.000  0.001  0.000  0.004
   11  0.000  0.004  0.000  0.031  0.000  0.000  0.000  0.000  0.000  0.034
   12  0.000  0.038  0.005  0.005  0.000  0.000  0.000  0.000  0.000  0.048
   13  0.000  0.021  0.000  0.036  0.000  0.000  0.000  0.000  0.000  0.058
   14  0.000  0.023  0.000  0.010  0.000  0.000  0.000  0.000  0.000  0.033
   15  0.000  0.023  0.000  0.018  0.000  0.000  0.000  0.000  0.000  0.041
   16  0.000  0.000  0.004  0.045  0.000  0.000  0.000  0.000  0.000  0.049
   17  0.000  0.023  0.000  0.010  0.000  0.000  0.000  0.000  0.000  0.033
   18  0.000  0.009  0.000  0.033  0.000  0.000  0.000  0.000  0.000  0.042
   19  0.000  0.004  0.000  0.031  0.000  0.000  0.000  0.000  0.000  0.034
   20  0.000  0.038  0.005  0.005  0.000  0.000  0.000  0.000  0.000  0.048
   21  0.000  0.023  0.000  0.018  0.000  0.000  0.000  0.000  0.000  0.041
   22  0.000  0.009  0.000  0.033  0.000  0.000  0.000  0.000  0.000  0.042
   23  0.000  0.021  0.000  0.036  0.000  0.000  0.000  0.000  0.000  0.058
   24  0.000  0.000  0.004  0.045  0.000  0.000  0.000  0.000  0.000  0.049
tot    0.007  0.237  0.019  0.358  0.002  0.021  0.003  0.014  0.001  0.663
```

The filled states of r²SCAN, per eV and atom, summed from VASP's projections with a Gaussian of standard deviation 0.15 eV, and the two spectra in barns per eV and atom, are below. Rows with next to no filled states are left out.

| Binding energy (eV) | H s | Zn s | Zn p | Zn d | I s | I p | I d | At 1.5 keV | At 6 keV |
| --- | --- | --- | --- | --- | --- | --- | --- | --- | --- |
| -0.4 | 0.000 | 0.000 | 0.000 | 0.000 | 0.000 | 0.001 | 0.000 | 21.3 | 0.955 |
| -0.2 | 0.000 | 0.000 | 0.000 | 0.001 | 0.000 | 0.019 | 0.000 | 100 | 4.51 |
| 0.0 | 0.001 | 0.000 | 0.002 | 0.008 | 0.000 | 0.164 | 0.000 | 300 | 13.5 |
| 0.2 | 0.003 | 0.001 | 0.007 | 0.025 | 0.001 | 0.527 | 0.000 | 591 | 26.6 |
| 0.4 | 0.005 | 0.002 | 0.013 | 0.037 | 0.002 | 0.792 | 0.001 | 822 | 36.9 |
| 0.6 | 0.005 | 0.002 | 0.017 | 0.038 | 0.003 | 0.759 | 0.001 | 904 | 40.4 |
| 0.8 | 0.007 | 0.002 | 0.026 | 0.042 | 0.003 | 0.700 | 0.001 | 903 | 40 |
| 1.0 | 0.010 | 0.003 | 0.038 | 0.051 | 0.004 | 0.719 | 0.002 | 890 | 39 |
| 1.2 | 0.012 | 0.004 | 0.043 | 0.051 | 0.004 | 0.674 | 0.002 | 853 | 37.1 |
| 1.4 | 0.011 | 0.005 | 0.045 | 0.048 | 0.004 | 0.611 | 0.002 | 778 | 33.7 |
| 1.6 | 0.006 | 0.005 | 0.040 | 0.039 | 0.004 | 0.500 | 0.002 | 689 | 29.8 |
| 1.8 | 0.005 | 0.005 | 0.041 | 0.033 | 0.005 | 0.442 | 0.002 | 633 | 27.3 |
| 2.0 | 0.007 | 0.007 | 0.048 | 0.036 | 0.006 | 0.479 | 0.002 | 615 | 26.5 |
| 2.2 | 0.007 | 0.008 | 0.045 | 0.034 | 0.006 | 0.453 | 0.002 | 579 | 25 |
| 2.4 | 0.007 | 0.007 | 0.041 | 0.029 | 0.004 | 0.394 | 0.001 | 488 | 21 |
| 2.6 | 0.006 | 0.004 | 0.030 | 0.020 | 0.003 | 0.267 | 0.001 | 336 | 14.5 |
| 2.8 | 0.003 | 0.001 | 0.010 | 0.007 | 0.001 | 0.085 | 0.000 | 175 | 7.54 |
| 3.0 | 0.001 | 0.001 | 0.001 | 0.001 | 0.000 | 0.012 | 0.000 | 86.7 | 3.83 |
| 3.2 | 0.000 | 0.014 | 0.001 | 0.003 | 0.003 | 0.034 | 0.000 | 100 | 4.67 |
| 3.4 | 0.000 | 0.047 | 0.005 | 0.010 | 0.009 | 0.117 | 0.002 | 164 | 7.71 |
| 3.6 | 0.000 | 0.055 | 0.005 | 0.012 | 0.011 | 0.132 | 0.002 | 205 | 9.67 |
| 3.8 | 0.001 | 0.045 | 0.004 | 0.010 | 0.011 | 0.098 | 0.001 | 226 | 10.7 |
| 4.0 | 0.003 | 0.072 | 0.005 | 0.017 | 0.016 | 0.144 | 0.002 | 258 | 12.2 |
| 4.2 | 0.003 | 0.092 | 0.005 | 0.021 | 0.016 | 0.178 | 0.003 | 263 | 12.2 |
| 4.4 | 0.002 | 0.052 | 0.003 | 0.015 | 0.008 | 0.095 | 0.002 | 217 | 9.74 |
| 4.6 | 0.009 | 0.041 | 0.002 | 0.034 | 0.006 | 0.045 | 0.001 | 182 | 7.44 |
| 4.8 | 0.019 | 0.073 | 0.004 | 0.067 | 0.010 | 0.069 | 0.002 | 165 | 6.28 |
| 5.0 | 0.009 | 0.036 | 0.002 | 0.032 | 0.004 | 0.035 | 0.001 | 114 | 4.24 |
| 5.2 | 0.001 | 0.004 | 0.000 | 0.003 | 0.000 | 0.004 | 0.000 | 55.6 | 1.81 |
| 5.4 | 0.000 | 0.000 | 0.000 | 0.000 | 0.000 | 0.000 | 0.000 | 100 | 0.912 |
| 5.6 | 0.000 | 0.000 | 0.000 | 0.031 | 0.000 | 0.000 | 0.000 | 558 | 3.14 |
| 5.8 | 0.000 | 0.000 | 0.000 | 0.798 | 0.005 | 0.005 | 0.000 | 1970 | 11.1 |
| 6.0 | 0.000 | 0.003 | 0.000 | 4.447 | 0.021 | 0.044 | 0.002 | 4020 | 22.8 |
| 6.2 | 0.000 | 0.007 | 0.001 | 6.331 | 0.021 | 0.103 | 0.006 | 4760 | 27.4 |
| 6.4 | 0.000 | 0.004 | 0.001 | 2.770 | 0.005 | 0.068 | 0.004 | 3320 | 19.5 |
| 6.6 | 0.003 | 0.002 | 0.001 | 0.371 | 0.000 | 0.010 | 0.001 | 1440 | 8.64 |
| 6.8 | 0.023 | 0.008 | 0.003 | 0.207 | 0.000 | 0.001 | 0.000 | 506 | 3.22 |
| 7.0 | 0.036 | 0.013 | 0.005 | 0.302 | 0.000 | 0.000 | 0.000 | 257 | 1.74 |
| 7.2 | 0.009 | 0.003 | 0.001 | 0.078 | 0.000 | 0.000 | 0.000 | 137 | 0.94 |
| 7.4 | 0.000 | 0.000 | 0.000 | 0.003 | 0.000 | 0.000 | 0.000 | 45.3 | 0.312 |
| 11.4 | 0.000 | 0.000 | 0.000 | 0.001 | 0.025 | 0.000 | 0.000 | 223 | 15 |
| 11.6 | 0.000 | 0.001 | 0.005 | 0.009 | 0.382 | 0.001 | 0.000 | 660 | 44.5 |
| 11.8 | 0.000 | 0.006 | 0.015 | 0.028 | 1.293 | 0.004 | 0.000 | 1150 | 77.8 |
| 12.0 | 0.000 | 0.015 | 0.013 | 0.023 | 1.310 | 0.004 | 0.000 | 1260 | 85 |
| 12.2 | 0.000 | 0.018 | 0.005 | 0.008 | 0.739 | 0.003 | 0.000 | 929 | 63 |
| 12.4 | 0.000 | 0.013 | 0.001 | 0.002 | 0.344 | 0.002 | 0.000 | 505 | 34.3 |
| 12.6 | 0.000 | 0.004 | 0.000 | 0.000 | 0.085 | 0.000 | 0.000 | 204 | 13.9 |
| 12.8 | 0.000 | 0.000 | 0.000 | 0.000 | 0.006 | 0.000 | 0.000 | 57.7 | 3.94 |

The peaks at 1.5 keV are below. A peak's place in LAK is the energy that has the same share of the electrons above it.

| Phase | Binding energy (eV) | In LAK (eV) | Height (b/eV per atom) | Made of |
| --- | --- | --- | --- | --- |
| S24 | 0.7 ± <0.1 | 0.7 | 907 | I p 92% |
| S24 | 4.1 ± <0.1 | 4.1 | 268 | I p 60%, Zn s 25% |
| S24 | 6.2 ± <0.1 | 6.2 | 4760 | Zn d 98% |
| S24 | 11.9 ± <0.1 | 11.9 | 1270 | I s 97% |

## ZnI2, a competing phase

In r²SCAN, on a 3×3×3 mesh, the highest filled level is at 1.5535 eV. The settings and the last cycles are below, and then, as a sample of VASP's projections, those of the highest filled band at the first k-point. The atoms are 16 Zn, 32 I, in that order.

```
ENCUT = 500
ISMEAR = 0
SIGMA = 0.03
METAGGA = R2SCAN
LORBIT = 1
RWIGS = 1.22 1.39

       N       E                     dE             d eps       ncg     rms          rms(c)
DAV:   5    -0.961868742172E+03   -0.14804E-04   -0.23025E-03  4785   0.324E-01    0.343E-01
DAV:   6    -0.961868770391E+03   -0.28219E-04   -0.12583E-04  2820   0.404E-02
   1 F= -.96186877E+03 E0= -.96186877E+03  d E =-.373422E-20

band   208 # energy    1.55350803 # occ.  2.00000000
ion      s     py     pz     px    dxy    dyz    dz2    dxz  x2-y2    tot
    1  0.000  0.000  0.000  0.000  0.002  0.000  0.000  0.000  0.000  0.003
    2  0.000  0.000  0.000  0.000  0.002  0.000  0.000  0.000  0.000  0.003
    3  0.000  0.000  0.000  0.000  0.002  0.000  0.000  0.000  0.000  0.003
    4  0.000  0.000  0.000  0.000  0.002  0.000  0.000  0.000  0.000  0.003
    5  0.000  0.000  0.000  0.000  0.002  0.000  0.000  0.000  0.000  0.003
    6  0.000  0.000  0.000  0.000  0.002  0.000  0.000  0.000  0.000  0.003
    7  0.000  0.000  0.000  0.000  0.002  0.000  0.000  0.000  0.000  0.003
    8  0.000  0.000  0.000  0.000  0.002  0.000  0.000  0.000  0.000  0.003
    9  0.000  0.000  0.000  0.000  0.002  0.000  0.000  0.000  0.000  0.003
   10  0.000  0.000  0.000  0.000  0.002  0.000  0.000  0.000  0.000  0.003
   11  0.000  0.000  0.000  0.000  0.002  0.000  0.000  0.000  0.000  0.003
   12  0.000  0.000  0.000  0.000  0.002  0.000  0.000  0.000  0.000  0.003
   13  0.000  0.000  0.000  0.000  0.002  0.000  0.000  0.000  0.000  0.003
   14  0.000  0.000  0.000  0.000  0.002  0.000  0.000  0.000  0.000  0.003
   15  0.000  0.000  0.000  0.000  0.002  0.000  0.000  0.000  0.000  0.003
   16  0.000  0.000  0.000  0.000  0.002  0.000  0.000  0.000  0.000  0.003
   17  0.000  0.000  0.020  0.001  0.000  0.000  0.000  0.000  0.000  0.020
   18  0.000  0.001  0.020  0.000  0.000  0.000  0.000  0.000  0.000  0.020
   19  0.000  0.001  0.020  0.000  0.000  0.000  0.000  0.000  0.000  0.020
   20  0.000  0.000  0.020  0.001  0.000  0.000  0.000  0.000  0.000  0.020
   21  0.000  0.000  0.020  0.001  0.000  0.000  0.000  0.000  0.000  0.020
   22  0.000  0.001  0.020  0.000  0.000  0.000  0.000  0.000  0.000  0.020
   23  0.000  0.001  0.020  0.000  0.000  0.000  0.000  0.000  0.000  0.020
   24  0.000  0.000  0.020  0.001  0.000  0.000  0.000  0.000  0.000  0.020
   25  0.000  0.000  0.020  0.001  0.000  0.000  0.000  0.000  0.000  0.020
   26  0.000  0.001  0.020  0.000  0.000  0.000  0.000  0.000  0.000  0.020
   27  0.000  0.001  0.020  0.000  0.000  0.000  0.000  0.000  0.000  0.020
   28  0.000  0.000  0.020  0.001  0.000  0.000  0.000  0.000  0.000  0.020
   29  0.000  0.000  0.020  0.001  0.000  0.000  0.000  0.000  0.000  0.020
   30  0.000  0.001  0.020  0.000  0.000  0.000  0.000  0.000  0.000  0.020
   31  0.000  0.001  0.020  0.000  0.000  0.000  0.000  0.000  0.000  0.020
   32  0.000  0.000  0.020  0.001  0.000  0.000  0.000  0.000  0.000  0.020
   33  0.000  0.002  0.021  0.000  0.000  0.000  0.000  0.000  0.000  0.023
   34  0.000  0.000  0.021  0.002  0.000  0.000  0.000  0.000  0.000  0.023
   35  0.000  0.000  0.021  0.002  0.000  0.000  0.000  0.000  0.000  0.023
   36  0.000  0.002  0.021  0.000  0.000  0.000  0.000  0.000  0.000  0.023
   37  0.000  0.002  0.021  0.000  0.000  0.000  0.000  0.000  0.000  0.023
   38  0.000  0.000  0.021  0.002  0.000  0.000  0.000  0.000  0.000  0.023
   39  0.000  0.000  0.021  0.002  0.000  0.000  0.000  0.000  0.000  0.023
   40  0.000  0.002  0.021  0.000  0.000  0.000  0.000  0.000  0.000  0.023
   41  0.000  0.000  0.015  0.000  0.000  0.000  0.000  0.000  0.000  0.015
   42  0.000  0.000  0.015  0.000  0.000  0.000  0.000  0.000  0.000  0.015
   43  0.000  0.000  0.015  0.000  0.000  0.000  0.000  0.000  0.000  0.015
   44  0.000  0.000  0.015  0.000  0.000  0.000  0.000  0.000  0.000  0.015
   45  0.000  0.000  0.015  0.000  0.000  0.000  0.000  0.000  0.000  0.015
   46  0.000  0.000  0.015  0.000  0.000  0.000  0.000  0.000  0.000  0.015
   47  0.000  0.000  0.015  0.000  0.000  0.000  0.000  0.000  0.000  0.015
   48  0.000  0.000  0.015  0.000  0.000  0.000  0.000  0.000  0.000  0.015
tot    0.001  0.013  0.604  0.013  0.039  0.001  0.000  0.001  0.001  0.672
```

In LAK, on a 3×3×3 mesh, the highest filled level is at 1.7492 eV. The settings and the last cycles are below, and then, as a sample of VASP's projections, those of the highest filled band at the first k-point. The atoms are 16 Zn, 32 I, in that order.

```
ENCUT = 500
ISMEAR = 0
SIGMA = 0.03
METAGGA = LAK
LORBIT = 1
RWIGS = 1.22 1.39

       N       E                     dE             d eps       ncg     rms          rms(c)
DAV:   6     0.127551444846E+04   -0.66838E-03   -0.21354E-03  4455   0.163E-01    0.628E-02
DAV:   7     0.127551443791E+04   -0.10550E-04   -0.10650E-04  2910   0.649E-02
   1 F= 0.12755144E+04 E0= 0.12755144E+04  d E =-.444159E-15

band   208 # energy    1.74918155 # occ.  2.00000000
ion      s     py     pz     px    dxy    dyz    dz2    dxz  x2-y2    tot
    1  0.000  0.000  0.000  0.000  0.002  0.000  0.000  0.000  0.000  0.003
    2  0.000  0.000  0.000  0.000  0.002  0.000  0.000  0.000  0.000  0.003
    3  0.000  0.000  0.000  0.000  0.002  0.000  0.000  0.000  0.000  0.003
    4  0.000  0.000  0.000  0.000  0.002  0.000  0.000  0.000  0.000  0.003
    5  0.000  0.000  0.000  0.000  0.002  0.000  0.000  0.000  0.000  0.003
    6  0.000  0.000  0.000  0.000  0.002  0.000  0.000  0.000  0.000  0.003
    7  0.000  0.000  0.000  0.000  0.002  0.000  0.000  0.000  0.000  0.003
    8  0.000  0.000  0.000  0.000  0.002  0.000  0.000  0.000  0.000  0.003
    9  0.000  0.000  0.000  0.000  0.002  0.000  0.000  0.000  0.000  0.003
   10  0.000  0.000  0.000  0.000  0.002  0.000  0.000  0.000  0.000  0.003
   11  0.000  0.000  0.000  0.000  0.002  0.000  0.000  0.000  0.000  0.003
   12  0.000  0.000  0.000  0.000  0.002  0.000  0.000  0.000  0.000  0.003
   13  0.000  0.000  0.000  0.000  0.002  0.000  0.000  0.000  0.000  0.003
   14  0.000  0.000  0.000  0.000  0.002  0.000  0.000  0.000  0.000  0.003
   15  0.000  0.000  0.000  0.000  0.002  0.000  0.000  0.000  0.000  0.003
   16  0.000  0.000  0.000  0.000  0.002  0.000  0.000  0.000  0.000  0.003
   17  0.000  0.000  0.020  0.001  0.000  0.000  0.000  0.000  0.000  0.020
   18  0.000  0.001  0.020  0.000  0.000  0.000  0.000  0.000  0.000  0.020
   19  0.000  0.001  0.020  0.000  0.000  0.000  0.000  0.000  0.000  0.020
   20  0.000  0.000  0.020  0.001  0.000  0.000  0.000  0.000  0.000  0.020
   21  0.000  0.000  0.020  0.001  0.000  0.000  0.000  0.000  0.000  0.020
   22  0.000  0.001  0.020  0.000  0.000  0.000  0.000  0.000  0.000  0.020
   23  0.000  0.001  0.020  0.000  0.000  0.000  0.000  0.000  0.000  0.020
   24  0.000  0.000  0.020  0.001  0.000  0.000  0.000  0.000  0.000  0.020
   25  0.000  0.000  0.020  0.001  0.000  0.000  0.000  0.000  0.000  0.020
   26  0.000  0.001  0.020  0.000  0.000  0.000  0.000  0.000  0.000  0.020
   27  0.000  0.001  0.020  0.000  0.000  0.000  0.000  0.000  0.000  0.020
   28  0.000  0.000  0.020  0.001  0.000  0.000  0.000  0.000  0.000  0.020
   29  0.000  0.000  0.020  0.001  0.000  0.000  0.000  0.000  0.000  0.020
   30  0.000  0.001  0.020  0.000  0.000  0.000  0.000  0.000  0.000  0.020
   31  0.000  0.001  0.020  0.000  0.000  0.000  0.000  0.000  0.000  0.020
   32  0.000  0.000  0.020  0.001  0.000  0.000  0.000  0.000  0.000  0.020
   33  0.000  0.002  0.020  0.000  0.000  0.000  0.000  0.000  0.000  0.022
   34  0.000  0.000  0.020  0.002  0.000  0.000  0.000  0.000  0.000  0.022
   35  0.000  0.000  0.020  0.002  0.000  0.000  0.000  0.000  0.000  0.022
   36  0.000  0.002  0.020  0.000  0.000  0.000  0.000  0.000  0.000  0.022
   37  0.000  0.002  0.020  0.000  0.000  0.000  0.000  0.000  0.000  0.022
   38  0.000  0.000  0.020  0.002  0.000  0.000  0.000  0.000  0.000  0.022
   39  0.000  0.000  0.020  0.002  0.000  0.000  0.000  0.000  0.000  0.022
   40  0.000  0.002  0.020  0.000  0.000  0.000  0.000  0.000  0.000  0.022
   41  0.000  0.000  0.015  0.000  0.000  0.000  0.000  0.000  0.000  0.015
   42  0.000  0.000  0.015  0.000  0.000  0.000  0.000  0.000  0.000  0.015
   43  0.000  0.000  0.015  0.000  0.000  0.000  0.000  0.000  0.000  0.015
   44  0.000  0.000  0.015  0.000  0.000  0.000  0.000  0.000  0.000  0.015
   45  0.000  0.000  0.015  0.000  0.000  0.000  0.000  0.000  0.000  0.015
   46  0.000  0.000  0.015  0.000  0.000  0.000  0.000  0.000  0.000  0.015
   47  0.000  0.000  0.015  0.000  0.000  0.000  0.000  0.000  0.000  0.015
   48  0.000  0.000  0.015  0.000  0.000  0.000  0.000  0.000  0.000  0.015
tot    0.001  0.012  0.601  0.012  0.040  0.001  0.000  0.001  0.001  0.669
```

The filled states of r²SCAN, per eV and atom, summed from VASP's projections with a Gaussian of standard deviation 0.15 eV, and the two spectra in barns per eV and atom, are below. Rows with next to no filled states are left out.

| Binding energy (eV) | Zn s | Zn p | Zn d | I s | I p | I d | At 1.5 keV | At 6 keV |
| --- | --- | --- | --- | --- | --- | --- | --- | --- |
| -0.4 | 0.000 | 0.000 | 0.000 | 0.000 | 0.001 | 0.000 | 33.2 | 1.49 |
| -0.2 | 0.000 | 0.000 | 0.002 | 0.000 | 0.036 | 0.000 | 138 | 6.24 |
| 0.0 | 0.000 | 0.001 | 0.012 | 0.000 | 0.251 | 0.000 | 363 | 16.4 |
| 0.2 | 0.001 | 0.004 | 0.026 | 0.001 | 0.601 | 0.000 | 644 | 29.1 |
| 0.4 | 0.001 | 0.009 | 0.032 | 0.002 | 0.761 | 0.000 | 862 | 38.9 |
| 0.6 | 0.001 | 0.016 | 0.039 | 0.003 | 0.837 | 0.000 | 974 | 43.8 |
| 0.8 | 0.002 | 0.024 | 0.043 | 0.004 | 0.836 | 0.001 | 1000 | 44.7 |
| 1.0 | 0.003 | 0.031 | 0.043 | 0.005 | 0.779 | 0.001 | 976 | 43.3 |
| 1.2 | 0.003 | 0.038 | 0.043 | 0.005 | 0.745 | 0.001 | 923 | 40.8 |
| 1.4 | 0.004 | 0.042 | 0.043 | 0.005 | 0.688 | 0.001 | 838 | 36.8 |
| 1.6 | 0.004 | 0.038 | 0.034 | 0.004 | 0.519 | 0.001 | 739 | 32.3 |
| 1.8 | 0.006 | 0.044 | 0.032 | 0.006 | 0.503 | 0.001 | 683 | 29.8 |
| 2.0 | 0.006 | 0.047 | 0.032 | 0.007 | 0.524 | 0.001 | 664 | 29 |
| 2.2 | 0.006 | 0.042 | 0.030 | 0.006 | 0.473 | 0.001 | 644 | 28.1 |
| 2.4 | 0.007 | 0.045 | 0.033 | 0.005 | 0.494 | 0.001 | 602 | 26.2 |
| 2.6 | 0.007 | 0.041 | 0.029 | 0.004 | 0.436 | 0.000 | 481 | 20.9 |
| 2.8 | 0.003 | 0.017 | 0.012 | 0.002 | 0.177 | 0.000 | 281 | 12.2 |
| 3.0 | 0.000 | 0.002 | 0.001 | 0.000 | 0.020 | 0.000 | 119 | 5.24 |
| 3.2 | 0.004 | 0.000 | 0.000 | 0.002 | 0.012 | 0.000 | 76.4 | 3.65 |
| 3.4 | 0.028 | 0.001 | 0.003 | 0.012 | 0.072 | 0.000 | 124 | 6.11 |
| 3.6 | 0.047 | 0.002 | 0.005 | 0.019 | 0.119 | 0.001 | 192 | 9.41 |
| 3.8 | 0.056 | 0.002 | 0.009 | 0.015 | 0.126 | 0.001 | 258 | 12.5 |
| 4.0 | 0.098 | 0.003 | 0.019 | 0.020 | 0.194 | 0.003 | 323 | 15.5 |
| 4.2 | 0.106 | 0.004 | 0.021 | 0.017 | 0.198 | 0.004 | 359 | 17.1 |
| 4.4 | 0.123 | 0.004 | 0.021 | 0.013 | 0.221 | 0.004 | 329 | 15.6 |
| 4.6 | 0.069 | 0.003 | 0.011 | 0.006 | 0.123 | 0.002 | 220 | 10.4 |
| 4.8 | 0.010 | 0.000 | 0.002 | 0.001 | 0.017 | 0.000 | 94 | 4.45 |
| 5.0 | 0.000 | 0.000 | 0.000 | 0.000 | 0.001 | 0.000 | 23.9 | 1.13 |
| 5.6 | 0.000 | 0.000 | 0.004 | 0.000 | 0.000 | 0.000 | 289 | 1.62 |
| 5.8 | 0.000 | 0.000 | 0.250 | 0.002 | 0.002 | 0.000 | 1310 | 7.38 |
| 6.0 | 0.001 | 0.000 | 2.731 | 0.016 | 0.024 | 0.001 | 3370 | 19.2 |
| 6.2 | 0.006 | 0.000 | 6.731 | 0.028 | 0.094 | 0.003 | 5000 | 28.8 |
| 6.4 | 0.006 | 0.001 | 4.730 | 0.011 | 0.106 | 0.005 | 4320 | 25.3 |
| 6.6 | 0.001 | 0.000 | 0.982 | 0.001 | 0.028 | 0.001 | 2180 | 13 |
| 6.8 | 0.000 | 0.000 | 0.048 | 0.000 | 0.001 | 0.000 | 643 | 3.87 |
| 11.4 | 0.000 | 0.000 | 0.000 | 0.017 | 0.000 | 0.000 | 205 | 13.8 |
| 11.6 | 0.000 | 0.004 | 0.007 | 0.322 | 0.001 | 0.000 | 653 | 44.1 |
| 11.8 | 0.005 | 0.015 | 0.029 | 1.311 | 0.003 | 0.000 | 1230 | 83.1 |
| 12.0 | 0.015 | 0.016 | 0.029 | 1.568 | 0.004 | 0.000 | 1440 | 97.6 |
| 12.2 | 0.020 | 0.007 | 0.012 | 0.941 | 0.003 | 0.000 | 1130 | 76.8 |
| 12.4 | 0.016 | 0.002 | 0.003 | 0.446 | 0.002 | 0.000 | 651 | 44.3 |
| 12.6 | 0.007 | 0.000 | 0.000 | 0.158 | 0.001 | 0.000 | 289 | 19.7 |
| 12.8 | 0.001 | 0.000 | 0.000 | 0.022 | 0.000 | 0.000 | 95.2 | 6.5 |
| 13.0 | 0.000 | 0.000 | 0.000 | 0.001 | 0.000 | 0.000 | 21.3 | 1.46 |

The peaks at 1.5 keV are below. A peak's place in LAK is the energy that has the same share of the electrons above it.

| Phase | Binding energy (eV) | In LAK (eV) | Height (b/eV per atom) | Made of |
| --- | --- | --- | --- | --- |
| ZnI2 | 0.8 ± <0.1 | 0.8 | 1000 | I p 93% |
| ZnI2 | 4.2 ± <0.1 | 4.2 | 359 | I p 61%, Zn s 27% |
| ZnI2 | 6.2 ± <0.1 | 6.2 | 5000 | Zn d 98% |
| ZnI2 | 12.0 ± <0.1 | 12.0 | 1440 | I s 97% |

## H2, a competing phase

In r²SCAN, on a 8×8×6 mesh, the highest filled level is at -8.9763 eV. The settings and the last cycles are below, and then, as a sample of VASP's projections, those of the highest filled band at the first k-point. The atoms are 4 H, in that order.

```
ENCUT = 500
ISMEAR = 0
SIGMA = 0.03
METAGGA = R2SCAN
LORBIT = 1
RWIGS = 0.6

       N       E                     dE             d eps       ncg     rms          rms(c)
DAV:   4    -0.137842837472E+02    0.41379E-05   -0.28911E-06  3262   0.130E-02    0.233E-03
DAV:   5    -0.137842815204E+02    0.22268E-05   -0.76801E-07  2824   0.624E-03
   1 F= -.13784282E+02 E0= -.13784282E+02  d E =-.153509E-18

band     2 # energy   -9.00589618 # occ.  2.00000000
ion      s     py     pz     px    dxy    dyz    dz2    dxz  x2-y2    tot
    1  0.152  0.003  0.001  0.002  0.000  0.000  0.000  0.000  0.000  0.159
    2  0.152  0.003  0.001  0.002  0.000  0.000  0.000  0.000  0.000  0.159
    3  0.152  0.003  0.001  0.002  0.000  0.000  0.000  0.000  0.000  0.159
    4  0.152  0.003  0.001  0.002  0.000  0.000  0.000  0.000  0.000  0.159
tot    0.608  0.012  0.005  0.007  0.001  0.001  0.000  0.001  0.000  0.636
```

In LAK, on a 8×8×6 mesh, the highest filled level is at -9.0760 eV. The settings and the last cycles are below, and then, as a sample of VASP's projections, those of the highest filled band at the first k-point. The atoms are 4 H, in that order.

```
ENCUT = 500
ISMEAR = 0
SIGMA = 0.03
METAGGA = LAK
LORBIT = 1
RWIGS = 0.6

       N       E                     dE             d eps       ncg     rms          rms(c)
DAV:   5    -0.139239856013E+02   -0.67614E-05   -0.70157E-06  2776   0.190E-02    0.115E-03
DAV:   6    -0.139239878622E+02   -0.22609E-05   -0.28022E-07  2014   0.325E-03
   1 F= -.13923988E+02 E0= -.13923988E+02  d E =-.106573E-10

band     2 # energy   -9.10678442 # occ.  2.00000000
ion      s     py     pz     px    dxy    dyz    dz2    dxz  x2-y2    tot
    1  0.152  0.003  0.001  0.002  0.000  0.000  0.000  0.000  0.000  0.159
    2  0.152  0.003  0.001  0.002  0.000  0.000  0.000  0.000  0.000  0.159
    3  0.152  0.003  0.001  0.002  0.000  0.000  0.000  0.000  0.000  0.159
    4  0.152  0.003  0.001  0.002  0.000  0.000  0.000  0.000  0.000  0.159
tot    0.608  0.012  0.005  0.007  0.001  0.001  0.000  0.001  0.000  0.636
```

The filled states of r²SCAN, per eV and atom, summed from VASP's projections with a Gaussian of standard deviation 0.15 eV, and the two spectra in barns per eV and atom, are below. Rows with next to no filled states are left out.

| Binding energy (eV) | H s | H p | At 1.5 keV | At 6 keV |
| --- | --- | --- | --- | --- |
| -0.4 | 0.002 | 0.000 | 0.239 | 0.00214 |
| -0.2 | 0.044 | 0.002 | 0.947 | 0.00848 |
| 0.0 | 0.294 | 0.012 | 2.29 | 0.0205 |
| 0.2 | 0.602 | 0.024 | 3.57 | 0.032 |
| 0.4 | 0.606 | 0.023 | 3.87 | 0.0346 |
| 0.6 | 0.437 | 0.017 | 3.2 | 0.0286 |
| 0.8 | 0.269 | 0.010 | 2.27 | 0.0203 |
| 1.0 | 0.199 | 0.007 | 1.56 | 0.0139 |
| 1.2 | 0.132 | 0.005 | 1.1 | 0.00981 |
| 1.4 | 0.106 | 0.004 | 0.789 | 0.00707 |
| 1.6 | 0.073 | 0.003 | 0.551 | 0.00494 |
| 1.8 | 0.044 | 0.001 | 0.338 | 0.00303 |
| 2.0 | 0.016 | 0.001 | 0.165 | 0.00148 |
| 2.2 | 0.002 | 0.000 | 0.0573 | 0.000513 |

The peaks at 1.5 keV are below. A peak's place in LAK is the energy that has the same share of the electrons above it.

| Phase | Binding energy (eV) | In LAK (eV) | Height (b/eV per atom) | Made of |
| --- | --- | --- | --- | --- |
| H2 | 0.3 ± <0.1 | 0.3 | 3.87 | H s 100% |

## Zn, a competing phase

In r²SCAN, on a 16×16×8 mesh, the Fermi level is at 6.7560 eV. The settings and the last cycles are below, and then, as a sample of VASP's projections, those of the highest filled band at the first k-point. The atoms are 2 Zn, in that order.

```
ENCUT = 500
ISMEAR = 0
SIGMA = 0.1
METAGGA = R2SCAN
LORBIT = 1
RWIGS = 1.22

       N       E                     dE             d eps       ncg     rms          rms(c)
DAV:   6    -0.178030310577E+02   -0.43107E-05   -0.23201E-06  4784   0.616E-02    0.117E-03
DAV:   7    -0.178030324736E+02   -0.14159E-05   -0.53188E-07  4340   0.193E-02
   1 F= -.17803032E+02 E0= -.17802755E+02  d E =-.554499E-03

band    13 # energy    3.68235300 # occ.  2.00000000
ion      s     py     pz     px    dxy    dyz    dz2    dxz  x2-y2    tot
    1  0.213  0.000  0.000  0.000  0.000  0.000  0.135  0.000  0.000  0.348
    2  0.213  0.000  0.000  0.000  0.000  0.000  0.135  0.000  0.000  0.348
tot    0.425  0.000  0.000  0.000  0.000  0.000  0.270  0.000  0.000  0.695
```

In LAK, on a 16×16×8 mesh, the Fermi level is at 7.0439 eV. The settings and the last cycles are below, and then, as a sample of VASP's projections, those of the highest filled band at the first k-point. The atoms are 2 Zn, in that order.

```
ENCUT = 500
ISMEAR = 0
SIGMA = 0.1
METAGGA = LAK
LORBIT = 1
RWIGS = 1.22

       N       E                     dE             d eps       ncg     rms          rms(c)
DAV:   8     0.294250437917E+02    0.83657E-05   -0.69069E-07  4740   0.155E-02    0.644E-04
DAV:   9     0.294250453633E+02    0.15717E-05   -0.37473E-07  3864   0.846E-03
   1 F= 0.29425045E+02 E0= 0.29425452E+02  d E =-.814118E-03

band    13 # energy    4.04090431 # occ.  2.00000000
ion      s     py     pz     px    dxy    dyz    dz2    dxz  x2-y2    tot
    1  0.209  0.000  0.000  0.000  0.000  0.000  0.135  0.000  0.000  0.344
    2  0.209  0.000  0.000  0.000  0.000  0.000  0.135  0.000  0.000  0.344
tot    0.418  0.000  0.000  0.000  0.000  0.000  0.270  0.000  0.000  0.688
```

The filled states of r²SCAN, per eV and atom, summed from VASP's projections with a Gaussian of standard deviation 0.15 eV, and the two spectra in barns per eV and atom, are below. Rows with next to no filled states are left out.

| Binding energy (eV) | Zn s | Zn p | Zn d | At 1.5 keV | At 6 keV |
| --- | --- | --- | --- | --- | --- |
| -0.2 | 0.001 | 0.003 | 0.001 | 11.7 | 0.278 |
| 0.0 | 0.005 | 0.016 | 0.006 | 31.8 | 0.768 |
| 0.2 | 0.014 | 0.038 | 0.015 | 61.9 | 1.52 |
| 0.4 | 0.021 | 0.057 | 0.022 | 98.2 | 2.46 |
| 0.6 | 0.039 | 0.086 | 0.034 | 132 | 3.38 |
| 0.8 | 0.050 | 0.100 | 0.042 | 142 | 3.66 |
| 1.0 | 0.031 | 0.064 | 0.027 | 121 | 3.15 |
| 1.2 | 0.023 | 0.041 | 0.019 | 103 | 2.71 |
| 1.4 | 0.033 | 0.058 | 0.025 | 108 | 2.91 |
| 1.6 | 0.040 | 0.071 | 0.029 | 126 | 3.4 |
| 1.8 | 0.044 | 0.082 | 0.033 | 139 | 3.77 |
| 2.0 | 0.051 | 0.078 | 0.037 | 138 | 3.78 |
| 2.2 | 0.041 | 0.056 | 0.028 | 125 | 3.46 |
| 2.4 | 0.034 | 0.056 | 0.026 | 120 | 3.3 |
| 2.6 | 0.044 | 0.058 | 0.034 | 128 | 3.53 |
| 2.8 | 0.056 | 0.066 | 0.042 | 134 | 3.74 |
| 3.0 | 0.046 | 0.052 | 0.033 | 125 | 3.53 |
| 3.2 | 0.038 | 0.046 | 0.027 | 114 | 3.21 |
| 3.4 | 0.040 | 0.049 | 0.031 | 111 | 3.08 |
| 3.6 | 0.042 | 0.048 | 0.033 | 109 | 3.03 |
| 3.8 | 0.035 | 0.040 | 0.028 | 110 | 3.02 |
| 4.0 | 0.042 | 0.040 | 0.036 | 121 | 3.32 |
| 4.2 | 0.061 | 0.050 | 0.054 | 135 | 3.7 |
| 4.4 | 0.056 | 0.044 | 0.050 | 129 | 3.53 |
| 4.6 | 0.036 | 0.030 | 0.032 | 109 | 2.96 |
| 4.8 | 0.032 | 0.025 | 0.031 | 99.5 | 2.67 |
| 5.0 | 0.041 | 0.029 | 0.041 | 109 | 2.87 |
| 5.2 | 0.047 | 0.033 | 0.050 | 125 | 3.21 |
| 5.4 | 0.054 | 0.034 | 0.064 | 134 | 3.32 |
| 5.6 | 0.044 | 0.025 | 0.063 | 129 | 3.07 |
| 5.8 | 0.036 | 0.021 | 0.052 | 120 | 2.76 |
| 6.0 | 0.037 | 0.020 | 0.057 | 120 | 2.67 |
| 6.2 | 0.041 | 0.020 | 0.071 | 132 | 2.74 |
| 6.4 | 0.038 | 0.018 | 0.081 | 150 | 2.82 |
| 6.6 | 0.041 | 0.019 | 0.115 | 190 | 2.92 |
| 6.8 | 0.034 | 0.014 | 0.126 | 368 | 3.56 |
| 7.0 | 0.027 | 0.010 | 0.306 | 1080 | 6.75 |
| 7.2 | 0.027 | 0.011 | 1.877 | 2780 | 14.8 |
| 7.4 | 0.028 | 0.016 | 5.181 | 5070 | 25.8 |
| 7.6 | 0.022 | 0.023 | 7.010 | 6710 | 33.7 |
| 7.8 | 0.026 | 0.036 | 6.813 | 7040 | 35.5 |
| 8.0 | 0.031 | 0.045 | 5.868 | 6540 | 33.3 |
| 8.2 | 0.033 | 0.045 | 5.167 | 5900 | 30.6 |
| 8.4 | 0.040 | 0.045 | 4.991 | 5310 | 28.4 |
| 8.6 | 0.071 | 0.041 | 4.304 | 4490 | 25.7 |
| 8.8 | 0.121 | 0.034 | 2.964 | 3300 | 21.1 |
| 9.0 | 0.124 | 0.024 | 1.533 | 1980 | 15 |
| 9.2 | 0.097 | 0.017 | 0.417 | 928 | 9.12 |
| 9.4 | 0.063 | 0.010 | 0.093 | 356 | 5.35 |
| 9.6 | 0.058 | 0.009 | 0.033 | 145 | 3.69 |
| 9.8 | 0.056 | 0.008 | 0.017 | 84.2 | 3.03 |
| 10.0 | 0.045 | 0.005 | 0.009 | 61.8 | 2.6 |
| 10.2 | 0.041 | 0.004 | 0.005 | 49.9 | 2.28 |
| 10.4 | 0.041 | 0.003 | 0.003 | 42.7 | 2.06 |
| 10.6 | 0.034 | 0.002 | 0.002 | 36 | 1.8 |
| 10.8 | 0.028 | 0.001 | 0.001 | 29.3 | 1.5 |
| 11.0 | 0.025 | 0.001 | 0.001 | 22.7 | 1.19 |
| 11.2 | 0.015 | 0.000 | 0.000 | 15.2 | 0.803 |
| 11.4 | 0.007 | 0.000 | 0.000 | 7.91 | 0.421 |
| 11.6 | 0.001 | 0.000 | 0.000 | 2.9 | 0.155 |

The peaks at 1.5 keV are below. A peak's place in LAK is the energy that has the same share of the electrons above it.

| Phase | Binding energy (eV) | In LAK (eV) | Height (b/eV per atom) | Made of |
| --- | --- | --- | --- | --- |
| Zn | 0.8 ± <0.1 | 0.8 | 142 | Zn p 48%, Zn s 26%, Zn d 26% |
| Zn | 1.9 ± <0.1 | 1.9 | 140 | Zn p 44%, Zn s 30%, Zn d 25% |
| Zn | 2.8 ± <0.1 | 2.8 | 134 | Zn p 37%, Zn s 34%, Zn d 29% |
| Zn | 4.3 ± <0.1 | 4.3 | 136 | Zn d 37%, Zn s 36%, Zn p 27% |
| Zn | 5.4 ± <0.1 | 5.4 | 134 | Zn d 47%, Zn s 34%, Zn p 19% |
| Zn | 7.8 ± <0.1 | 7.8 | 7040 | Zn d 99% |

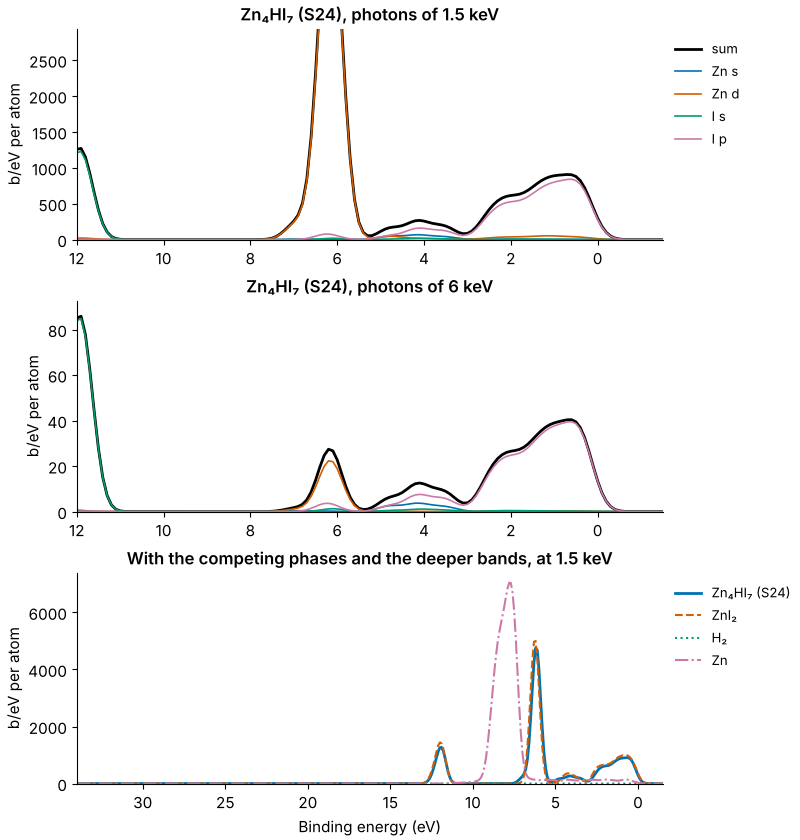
The valence photoemission of Zn4HI7 (S24) in r²SCAN without spin–orbit coupling, by orbital at two photon energies, and beside its competing phases. Each crystal's energies are counted from its own valence top, or Fermi level if it has no gap, and lines are drawn 0.6 eV wide. The first two panels are scaled to the upper band, so a deeper peak may run off them.

## Wall times

Each is the whole time from the start to the converged result. Like runs can differ several times over from one machine to another.

```
VASP, r²SCAN, valence states, Zn4HI7 (S24), 24 atoms, 500 eV, 4×4×2 k-points: 4.0 min on 60 virtual CPU cores (Intel(R) Xeon(R) Processor)
VASP, LAK, valence states, Zn4HI7 (S24), 24 atoms, 500 eV, 4×4×2 k-points: 2.3 min on 60 virtual CPU cores (AMD EPYC)
VASP, r²SCAN, valence states, ZnI2, 48 atoms, 500 eV, 3×3×3 k-points: 8.1 min on 60 virtual CPU cores (Intel(R) Xeon(R) Processor)
VASP, LAK, valence states, ZnI2, 48 atoms, 500 eV, 3×3×3 k-points: 8.2 min on 60 virtual CPU cores (Intel(R) Xeon(R) Processor)
VASP, r²SCAN, valence states, H2, 4 atoms, 500 eV, 8×8×6 k-points: 0.15 min on 16 virtual CPU cores (AMD EPYC)
VASP, LAK, valence states, H2, 4 atoms, 500 eV, 8×8×6 k-points: 0.20 min on 16 virtual CPU cores (AMD EPYC)
VASP, r²SCAN, valence states, Zn, 2 atoms, 500 eV, 16×16×8 k-points: 0.28 min on 16 virtual CPU cores (AMD EPYC)
VASP, LAK, valence states, Zn, 2 atoms, 500 eV, 16×16×8 k-points: 0.40 min on 16 virtual CPU cores (AMD EPYC)
```
